# The melt: density, structure, diffusion, conductivity and viscosity: TbPrHf2F14, polymorph S42

The nominal charges in TbPrHf2F14 are Tb +3, Pr +3, Hf +4 and F -1.

Classical molecular dynamics of the melt in a learned interatomic potential, with diffusion from mean squared displacements and viscosity from the Green–Kubo relation. A melt has no memory of a polymorph, so this holds for the composition. The box holds 432 atoms for 82 ps, so the melt cannot part into two liquids or lose a gas as a real one might, and diffusion in so small a box is somewhat too slow. The nuclei are classical, and the potential has no explicit electrons.

A box of 432 atoms was melted at 2040 K and drawn out into a cube. Copies were run at 1.05, 1.2 and 1.35 times 1370 K, from which a slab of polymorph S42 showed signs of melting beside its melt in the runs on the crystal. The melting point may lie well below that. Each settled for 12 ps and was measured for 20 ps at zero pressure, and then ran for 50 ps at its mean volume with a weak thermostat. The time step was 2 fs.

A run is left out if it swelled to over 2.5 times the volume of the crystal at rest, as when something boils off, or if its volume drifted steadily by over 6% from the first three tenths of the measured stretch to the last three. So is any run hotter than one that swelled.

| T (K) | Volume over the crystal's | Drift (%) | Kept |
| --- | --- | --- | --- |
| 1440 | 1.23 ± 0.02 | -2.8 | yes |
| 1640 | 1.26 ± 0.01 | -0.7 | yes |
| 1850 | 1.33 ± 0.02 | 3.4 | yes |

At 1850 K the volume still changed by over 3%, so the values there are rough.

## Density and heat capacity

The enthalpy is measured from the crystal at rest, whose volume is 13.26 Å³ per atom. Errors are from five blocks, and are doubled, since a melt's blocks are correlated. The density is 1.66054 × 51.266/V, where 51.266 is the mean atomic mass.

| T set (K) | T found (K) | Enthalpy (meV/atom) | V (Å³/atom) | Density (g/cm³) |
| --- | --- | --- | --- | --- |
| 1440 | 1439 | 488.6 ± 10.6 | 16.32 ± 0.27 | 5.215 ± 0.087 |
| 1640 | 1609 | 550.4 ± 8.2 | 16.77 ± 0.15 | 5.076 ± 0.046 |
| 1850 | 1865 | 640.5 ± 9.5 | 17.64 ± 0.32 | 4.827 ± 0.087 |

A melt that is still settling, or boiling, shows a drift. These are successive tenths of each measured stretch, as the enthalpy and V.

| Tenth | 1440 K | 1640 K | 1850 K |
| --- | --- | --- | --- |
| 1 | 493.5, 16.20 | 534.0, 16.81 | 625.0, 17.12 |
| 2 | 494.2, 16.56 | 546.6, 16.64 | 635.0, 17.28 |
| 3 | 501.0, 17.04 | 546.0, 16.85 | 634.7, 17.08 |
| 4 | 501.3, 16.62 | 545.1, 17.15 | 640.9, 17.65 |
| 5 | 495.1, 16.18 | 552.1, 16.89 | 646.5, 18.17 |
| 6 | 497.1, 16.19 | 540.4, 16.80 | 668.9, 17.97 |
| 7 | 470.5, 16.06 | 551.3, 16.63 | 646.4, 17.88 |
| 8 | 479.9, 16.30 | 564.0, 16.43 | 638.8, 17.55 |
| 9 | 480.9, 16.13 | 561.7, 16.61 | 638.0, 17.84 |
| 10 | 472.6, 15.97 | 562.7, 16.90 | 631.3, 17.83 |

A straight line's slope is Σ (T − T̄) y / Σ (T − T̄)², with the temperatures found, and its error is from the points' errors or their scatter, whichever is larger. With y = ln V the expansion is 16.81/91971 = 183 ± 57 × 10⁻⁶/K, and with y the enthalpy the heat capacity is 32767/91971 = 0.3563 meV/K per atom, or 4.13 ± 0.38 k.

## Structure

g(r) is the density of one element's atoms at a distance r from another's, over their mean density. It was gathered in steps of 0.05 Å, and is printed in steps of 0.1 Å from the first that isn't empty.

At 1440 K:

| r (Å) | F–F | F–Pr | F–Tb | F–Hf | Pr–Pr | Pr–Tb | Pr–Hf | Tb–Tb | Tb–Hf | Hf–Hf |
| --- | --- | --- | --- | --- | --- | --- | --- | --- | --- | --- |
| 1.75 | 0 | 0 | 0 | 0.24 | 0 | 0 | 0 | 0 | 0 | 0 |
| 1.85 | 0 | 0 | 0.02 | 2.67 | 0 | 0 | 0 | 0 | 0 | 0 |
| 1.95 | 0 | 0.11 | 0.51 | 7.10 | 0 | 0 | 0 | 0 | 0 | 0 |
| 2.05 | 0.03 | 0.84 | 2.34 | 7.30 | 0 | 0 | 0 | 0 | 0 | 0 |
| 2.15 | 0.16 | 2.57 | 4.62 | 4.53 | 0 | 0 | 0 | 0 | 0 | 0 |
| 2.25 | 0.49 | 4.00 | 4.75 | 2.09 | 0 | 0 | 0 | 0 | 0 | 0 |
| 2.35 | 0.99 | 3.97 | 3.71 | 0.94 | 0 | 0 | 0 | 0 | 0 | 0 |
| 2.45 | 1.52 | 3.22 | 2.32 | 0.43 | 0 | 0 | 0 | 0 | 0 | 0 |
| 2.55 | 1.86 | 2.19 | 1.46 | 0.27 | 0 | 0 | 0 | 0 | 0 | 0 |
| 2.65 | 1.98 | 1.41 | 0.94 | 0.19 | 0 | 0 | 0 | 0 | 0 | 0 |
| 2.75 | 1.91 | 0.96 | 0.63 | 0.15 | 0 | 0 | 0 | 0 | 0 | 0 |
| 2.85 | 1.75 | 0.71 | 0.44 | 0.15 | 0 | 0 | 0 | 0 | 0 | 0 |
| 2.95 | 1.55 | 0.52 | 0.39 | 0.13 | 0 | 0 | 0 | 0 | 0 | 0 |
| 3.05 | 1.37 | 0.43 | 0.32 | 0.15 | 0 | 0 | 0 | 0.02 | 0 | 0 |
| 3.15 | 1.19 | 0.37 | 0.30 | 0.19 | 0 | 0 | 0 | 0 | 0.01 | 0.02 |
| 3.25 | 1.04 | 0.39 | 0.32 | 0.25 | 0 | 0.01 | 0.03 | 0.13 | 0.07 | 0.07 |
| 3.35 | 0.93 | 0.33 | 0.36 | 0.34 | 0.03 | 0.02 | 0.11 | 0.06 | 0.26 | 0.12 |
| 3.45 | 0.86 | 0.38 | 0.40 | 0.41 | 0.03 | 0.10 | 0.30 | 0.33 | 0.56 | 0.34 |
| 3.55 | 0.81 | 0.45 | 0.45 | 0.51 | 0.15 | 0.17 | 0.67 | 0.63 | 1.08 | 0.57 |
| 3.65 | 0.82 | 0.50 | 0.55 | 0.66 | 0.30 | 0.43 | 0.89 | 1.04 | 1.33 | 0.62 |
| 3.75 | 0.84 | 0.58 | 0.63 | 0.77 | 0.63 | 0.86 | 1.43 | 1.19 | 1.58 | 0.89 |
| 3.85 | 0.91 | 0.66 | 0.77 | 0.92 | 0.80 | 0.97 | 1.60 | 1.68 | 1.89 | 1.38 |
| 3.95 | 0.95 | 0.76 | 0.86 | 1.04 | 1.18 | 1.20 | 1.89 | 1.82 | 2.34 | 1.74 |
| 4.05 | 0.94 | 0.81 | 0.94 | 1.12 | 1.55 | 1.51 | 2.42 | 2.37 | 2.89 | 2.34 |
| 4.15 | 0.91 | 0.93 | 1.03 | 1.22 | 2.14 | 1.92 | 3.13 | 2.52 | 3.40 | 1.92 |
| 4.25 | 0.88 | 1.05 | 1.13 | 1.30 | 2.28 | 2.42 | 3.17 | 3.05 | 3.33 | 1.52 |
| 4.35 | 0.88 | 1.15 | 1.25 | 1.34 | 2.99 | 2.42 | 3.15 | 2.50 | 2.48 | 1.16 |
| 4.45 | 0.89 | 1.20 | 1.27 | 1.36 | 2.77 | 2.12 | 2.41 | 2.20 | 1.68 | 0.74 |
| 4.55 | 0.89 | 1.24 | 1.34 | 1.33 | 2.51 | 1.60 | 1.70 | 1.43 | 1.14 | 0.59 |
| 4.65 | 0.92 | 1.31 | 1.30 | 1.30 | 1.65 | 1.08 | 1.26 | 1.02 | 0.82 | 0.59 |
| 4.75 | 0.94 | 1.33 | 1.36 | 1.22 | 1.19 | 0.85 | 0.94 | 0.71 | 0.69 | 0.61 |
| 4.85 | 0.97 | 1.33 | 1.30 | 1.13 | 0.92 | 0.69 | 0.72 | 0.60 | 0.65 | 0.69 |
| 4.95 | 1.00 | 1.28 | 1.23 | 1.06 | 0.73 | 0.54 | 0.68 | 0.56 | 0.60 | 0.80 |
| 5.05 | 1.01 | 1.19 | 1.16 | 0.98 | 0.64 | 0.49 | 0.61 | 0.55 | 0.68 | 0.86 |
| 5.15 | 1.04 | 1.13 | 1.04 | 0.91 | 0.72 | 0.51 | 0.68 | 0.53 | 0.66 | 1.02 |
| 5.25 | 1.06 | 1.04 | 1.01 | 0.88 | 0.64 | 0.52 | 0.74 | 0.63 | 0.83 | 1.09 |
| 5.35 | 1.06 | 1.01 | 0.96 | 0.87 | 0.69 | 0.56 | 0.73 | 0.60 | 0.81 | 1.20 |
| 5.45 | 1.05 | 0.96 | 0.94 | 0.86 | 0.69 | 0.67 | 0.87 | 0.77 | 0.83 | 1.25 |
| 5.55 | 1.06 | 0.94 | 0.89 | 0.87 | 0.76 | 0.75 | 0.83 | 0.75 | 0.89 | 1.22 |
| 5.65 | 1.04 | 0.95 | 0.94 | 0.92 | 0.74 | 0.79 | 0.89 | 0.89 | 0.90 | 1.20 |
| 5.75 | 1.03 | 0.95 | 0.93 | 0.96 | 0.88 | 0.85 | 0.92 | 1.03 | 0.90 | 1.24 |
| 5.85 | 1.03 | 0.95 | 0.98 | 1.00 | 0.81 | 0.83 | 0.96 | 1.11 | 0.93 | 1.17 |
| 5.95 | 1.02 | 0.98 | 0.98 | 1.04 | 0.90 | 0.77 | 1.00 | 1.14 | 0.98 | 1.21 |

At 1640 K:

| r (Å) | F–F | F–Pr | F–Tb | F–Hf | Pr–Pr | Pr–Tb | Pr–Hf | Tb–Tb | Tb–Hf | Hf–Hf |
| --- | --- | --- | --- | --- | --- | --- | --- | --- | --- | --- |
| 1.75 | 0 | 0 | 0 | 0.33 | 0 | 0 | 0 | 0 | 0 | 0 |
| 1.85 | 0 | 0.01 | 0.05 | 3.24 | 0 | 0 | 0 | 0 | 0 | 0 |
| 1.95 | 0 | 0.16 | 0.65 | 7.03 | 0 | 0 | 0 | 0 | 0 | 0 |
| 2.05 | 0.04 | 1.04 | 2.57 | 6.78 | 0 | 0 | 0 | 0 | 0 | 0 |
| 2.15 | 0.20 | 2.64 | 4.44 | 4.39 | 0 | 0 | 0 | 0 | 0 | 0 |
| 2.25 | 0.53 | 3.82 | 4.79 | 2.19 | 0 | 0 | 0 | 0 | 0 | 0 |
| 2.35 | 1.03 | 4.00 | 3.46 | 1.03 | 0 | 0 | 0 | 0 | 0 | 0 |
| 2.45 | 1.51 | 3.06 | 2.26 | 0.54 | 0 | 0 | 0 | 0 | 0 | 0 |
| 2.55 | 1.81 | 2.20 | 1.42 | 0.31 | 0 | 0 | 0 | 0 | 0 | 0 |
| 2.65 | 1.89 | 1.49 | 0.92 | 0.23 | 0 | 0 | 0 | 0 | 0 | 0 |
| 2.75 | 1.85 | 0.99 | 0.65 | 0.17 | 0 | 0 | 0 | 0 | 0 | 0 |
| 2.85 | 1.71 | 0.70 | 0.48 | 0.15 | 0 | 0 | 0 | 0 | 0 | 0 |
| 2.95 | 1.55 | 0.56 | 0.39 | 0.18 | 0 | 0 | 0 | 0 | 0 | 0 |
| 3.05 | 1.37 | 0.48 | 0.36 | 0.18 | 0 | 0 | 0 | 0 | 0 | 0.01 |
| 3.15 | 1.21 | 0.40 | 0.34 | 0.24 | 0 | 0 | 0.02 | 0 | 0.01 | 0.02 |
| 3.25 | 1.06 | 0.40 | 0.35 | 0.27 | 0 | 0 | 0.07 | 0.02 | 0.08 | 0.09 |
| 3.35 | 0.97 | 0.41 | 0.35 | 0.36 | 0.03 | 0.04 | 0.19 | 0.14 | 0.21 | 0.24 |
| 3.45 | 0.89 | 0.42 | 0.44 | 0.44 | 0.01 | 0.09 | 0.35 | 0.48 | 0.43 | 0.45 |
| 3.55 | 0.85 | 0.47 | 0.47 | 0.55 | 0.08 | 0.23 | 0.72 | 0.87 | 0.77 | 0.61 |
| 3.65 | 0.85 | 0.54 | 0.56 | 0.67 | 0.43 | 0.52 | 1.17 | 1.14 | 1.12 | 0.81 |
| 3.75 | 0.86 | 0.57 | 0.68 | 0.77 | 0.63 | 0.96 | 1.53 | 1.53 | 1.43 | 1.04 |
| 3.85 | 0.92 | 0.65 | 0.75 | 0.89 | 0.86 | 1.16 | 1.75 | 1.72 | 1.73 | 1.31 |
| 3.95 | 0.95 | 0.76 | 0.82 | 1.00 | 1.27 | 1.57 | 1.93 | 2.19 | 2.11 | 1.99 |
| 4.05 | 0.94 | 0.83 | 0.92 | 1.12 | 1.52 | 1.89 | 2.39 | 2.46 | 2.44 | 2.17 |
| 4.15 | 0.91 | 0.92 | 1.03 | 1.18 | 1.77 | 2.25 | 2.77 | 3.08 | 2.73 | 2.16 |
| 4.25 | 0.87 | 0.99 | 1.09 | 1.26 | 2.07 | 2.55 | 2.91 | 3.32 | 2.69 | 1.70 |
| 4.35 | 0.87 | 1.11 | 1.19 | 1.31 | 2.49 | 2.60 | 2.73 | 2.82 | 2.27 | 1.13 |
| 4.45 | 0.88 | 1.17 | 1.23 | 1.31 | 2.35 | 2.41 | 2.12 | 2.22 | 1.58 | 0.84 |
| 4.55 | 0.90 | 1.22 | 1.30 | 1.30 | 2.13 | 1.88 | 1.71 | 1.52 | 1.22 | 0.72 |
| 4.65 | 0.92 | 1.24 | 1.28 | 1.26 | 1.47 | 1.23 | 1.21 | 0.96 | 0.97 | 0.66 |
| 4.75 | 0.94 | 1.29 | 1.28 | 1.20 | 1.36 | 1.03 | 0.88 | 0.74 | 0.74 | 0.67 |
| 4.85 | 0.97 | 1.30 | 1.24 | 1.12 | 0.89 | 0.77 | 0.75 | 0.56 | 0.76 | 0.76 |
| 4.95 | 1.00 | 1.24 | 1.19 | 1.06 | 0.75 | 0.66 | 0.69 | 0.44 | 0.69 | 0.83 |
| 5.05 | 1.02 | 1.19 | 1.13 | 0.98 | 0.68 | 0.64 | 0.73 | 0.50 | 0.70 | 0.88 |
| 5.15 | 1.04 | 1.15 | 1.09 | 0.95 | 0.66 | 0.66 | 0.67 | 0.55 | 0.78 | 1.00 |
| 5.25 | 1.05 | 1.11 | 1.07 | 0.89 | 0.62 | 0.66 | 0.73 | 0.49 | 0.77 | 1.00 |
| 5.35 | 1.05 | 1.02 | 0.97 | 0.89 | 0.66 | 0.66 | 0.74 | 0.64 | 0.85 | 1.07 |
| 5.45 | 1.05 | 1.02 | 0.97 | 0.89 | 0.60 | 0.65 | 0.84 | 0.62 | 0.84 | 1.15 |
| 5.55 | 1.05 | 0.96 | 0.95 | 0.90 | 0.59 | 0.72 | 0.87 | 0.66 | 0.98 | 1.13 |
| 5.65 | 1.04 | 0.95 | 0.96 | 0.94 | 0.72 | 0.74 | 0.91 | 0.73 | 1.00 | 1.14 |
| 5.75 | 1.03 | 0.93 | 0.96 | 0.97 | 0.73 | 0.78 | 0.88 | 0.76 | 0.99 | 1.14 |
| 5.85 | 1.03 | 0.95 | 0.98 | 1.01 | 0.65 | 0.81 | 0.97 | 0.77 | 0.98 | 1.12 |
| 5.95 | 1.02 | 0.96 | 1.01 | 1.02 | 0.71 | 0.91 | 0.97 | 0.93 | 1.07 | 1.13 |

At 1850 K:

| r (Å) | F–F | F–Pr | F–Tb | F–Hf | Pr–Pr | Pr–Tb | Pr–Hf | Tb–Tb | Tb–Hf | Hf–Hf |
| --- | --- | --- | --- | --- | --- | --- | --- | --- | --- | --- |
| 1.65 | 0 | 0 | 0 | 0.01 | 0 | 0 | 0 | 0 | 0 | 0 |
| 1.75 | 0 | 0 | 0 | 0.52 | 0 | 0 | 0 | 0 | 0 | 0 |
| 1.85 | 0 | 0.03 | 0.10 | 3.75 | 0 | 0 | 0 | 0 | 0 | 0 |
| 1.95 | 0.01 | 0.31 | 0.89 | 7.08 | 0 | 0 | 0 | 0 | 0 | 0 |
| 2.05 | 0.07 | 1.28 | 2.81 | 6.74 | 0 | 0 | 0 | 0 | 0 | 0 |
| 2.15 | 0.24 | 2.89 | 4.53 | 4.17 | 0 | 0 | 0 | 0 | 0 | 0 |
| 2.25 | 0.60 | 3.87 | 4.46 | 2.24 | 0 | 0 | 0 | 0 | 0 | 0 |
| 2.35 | 1.04 | 3.66 | 3.39 | 1.16 | 0 | 0 | 0 | 0 | 0 | 0 |
| 2.45 | 1.47 | 2.91 | 2.24 | 0.62 | 0 | 0 | 0 | 0 | 0 | 0 |
| 2.55 | 1.73 | 2.10 | 1.53 | 0.36 | 0 | 0 | 0 | 0 | 0 | 0 |
| 2.65 | 1.83 | 1.57 | 1.03 | 0.25 | 0 | 0 | 0 | 0 | 0 | 0 |
| 2.75 | 1.80 | 1.08 | 0.74 | 0.19 | 0 | 0 | 0 | 0 | 0 | 0 |
| 2.85 | 1.71 | 0.77 | 0.53 | 0.19 | 0 | 0 | 0 | 0 | 0 | 0 |
| 2.95 | 1.54 | 0.60 | 0.44 | 0.19 | 0 | 0 | 0 | 0 | 0 | 0 |
| 3.05 | 1.38 | 0.54 | 0.40 | 0.23 | 0 | 0 | 0 | 0 | 0 | 0 |
| 3.15 | 1.23 | 0.46 | 0.38 | 0.24 | 0 | 0.02 | 0.03 | 0.07 | 0.05 | 0.06 |
| 3.25 | 1.09 | 0.45 | 0.37 | 0.29 | 0 | 0.02 | 0.06 | 0.05 | 0.08 | 0.13 |
| 3.35 | 0.99 | 0.44 | 0.40 | 0.36 | 0.06 | 0.09 | 0.10 | 0.25 | 0.30 | 0.26 |
| 3.45 | 0.93 | 0.44 | 0.47 | 0.45 | 0.07 | 0.23 | 0.44 | 0.54 | 0.55 | 0.50 |
| 3.55 | 0.90 | 0.50 | 0.50 | 0.54 | 0.20 | 0.42 | 0.71 | 0.95 | 0.91 | 0.75 |
| 3.65 | 0.87 | 0.53 | 0.59 | 0.66 | 0.44 | 0.72 | 1.09 | 1.04 | 1.16 | 0.91 |
| 3.75 | 0.87 | 0.61 | 0.65 | 0.75 | 0.72 | 1.24 | 1.32 | 1.24 | 1.42 | 1.11 |
| 3.85 | 0.91 | 0.65 | 0.72 | 0.84 | 1.19 | 1.46 | 1.70 | 2.07 | 1.69 | 1.44 |
| 3.95 | 0.95 | 0.76 | 0.81 | 0.96 | 1.59 | 1.73 | 1.89 | 2.23 | 2.09 | 1.77 |
| 4.05 | 0.93 | 0.84 | 0.91 | 1.04 | 1.49 | 2.26 | 2.20 | 2.36 | 2.35 | 2.10 |
| 4.15 | 0.91 | 0.93 | 1.00 | 1.15 | 2.01 | 2.56 | 2.57 | 2.59 | 2.47 | 1.93 |
| 4.25 | 0.89 | 0.97 | 1.07 | 1.20 | 2.40 | 2.68 | 2.69 | 2.62 | 2.56 | 1.71 |
| 4.35 | 0.88 | 1.07 | 1.12 | 1.26 | 2.33 | 2.54 | 2.42 | 2.62 | 2.09 | 1.16 |
| 4.45 | 0.88 | 1.16 | 1.22 | 1.24 | 2.53 | 2.30 | 2.04 | 1.91 | 1.62 | 0.94 |
| 4.55 | 0.89 | 1.18 | 1.25 | 1.26 | 1.95 | 1.90 | 1.61 | 1.47 | 1.17 | 0.73 |
| 4.65 | 0.91 | 1.25 | 1.29 | 1.23 | 1.64 | 1.45 | 1.21 | 1.27 | 0.96 | 0.64 |
| 4.75 | 0.93 | 1.25 | 1.26 | 1.18 | 1.39 | 1.13 | 0.86 | 0.85 | 0.80 | 0.70 |
| 4.85 | 0.97 | 1.22 | 1.23 | 1.11 | 1.02 | 0.87 | 0.78 | 0.73 | 0.75 | 0.77 |
| 4.95 | 0.99 | 1.20 | 1.19 | 1.07 | 0.87 | 0.69 | 0.76 | 0.76 | 0.71 | 0.76 |
| 5.05 | 1.00 | 1.18 | 1.15 | 1.02 | 0.74 | 0.72 | 0.70 | 0.60 | 0.67 | 0.91 |
| 5.15 | 1.02 | 1.12 | 1.10 | 0.97 | 0.67 | 0.61 | 0.69 | 0.51 | 0.77 | 0.87 |
| 5.25 | 1.02 | 1.10 | 1.08 | 0.94 | 0.71 | 0.64 | 0.79 | 0.63 | 0.82 | 0.99 |
| 5.35 | 1.04 | 1.06 | 1.03 | 0.94 | 0.57 | 0.65 | 0.78 | 0.62 | 0.89 | 1.04 |
| 5.45 | 1.05 | 1.03 | 0.97 | 0.90 | 0.74 | 0.71 | 0.81 | 0.67 | 0.89 | 1.07 |
| 5.55 | 1.04 | 0.99 | 0.95 | 0.93 | 0.68 | 0.74 | 0.78 | 0.68 | 0.93 | 1.16 |
| 5.65 | 1.05 | 0.99 | 0.96 | 0.95 | 0.74 | 0.69 | 0.85 | 0.72 | 0.93 | 1.11 |
| 5.75 | 1.04 | 0.96 | 0.95 | 0.95 | 0.83 | 0.80 | 0.88 | 0.78 | 0.96 | 1.06 |
| 5.85 | 1.03 | 0.98 | 1.00 | 0.99 | 0.75 | 0.78 | 0.93 | 0.74 | 1.00 | 1.06 |
| 5.95 | 1.02 | 1.00 | 0.99 | 1.01 | 0.84 | 0.78 | 0.94 | 0.77 | 1.03 | 1.11 |

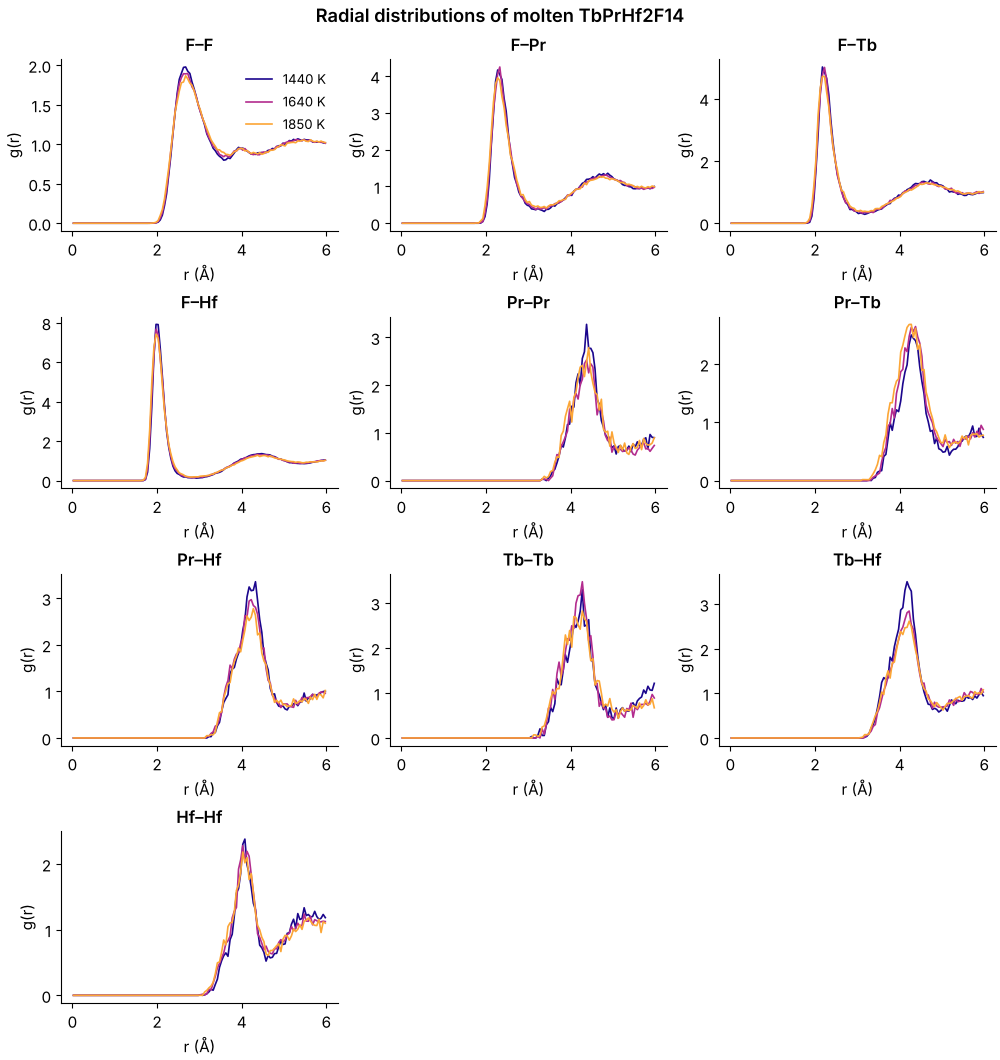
The radial distribution of each pair of elements in molten TbPrHf2F14, at 1440, 1640 and 1850 K.

The number of neighbours is the integral of 4πr²ρ g(r) out to the minimum after the first peak, on the finer steps. A peak under 0.8 doesn't count, and a pair is left out unless g(r), smoothed, then falls to under 1 and under 0.6 of the peak within the range gathered.

| T (K) | Pair | Peak (Å) | Height | Minimum (Å) | Of the second round the first | Of the first round the second |
| --- | --- | --- | --- | --- | --- | --- |
| 1440 | F–F | 2.68 | 2.0 | 3.65 | 9.46 | 9.46 |
| 1640 | F–F | 2.73 | 1.9 | 3.65 | 9.25 | 9.25 |
| 1850 | F–F | 2.68 | 1.9 | 3.70 | 9.19 | 9.19 |
| 1440 | F–Pr | 2.27 | 4.2 | 3.40 | 0.58 | 8.06 |
| 1640 | F–Pr | 2.33 | 4.2 | 3.30 | 0.55 | 7.71 |
| 1850 | F–Pr | 2.27 | 3.9 | 3.35 | 0.55 | 7.66 |
| 1440 | F–Tb | 2.18 | 5.0 | 3.20 | 0.54 | 7.51 |
| 1640 | F–Tb | 2.23 | 5.0 | 3.20 | 0.52 | 7.32 |
| 1850 | F–Tb | 2.18 | 4.7 | 3.25 | 0.52 | 7.29 |
| 1440 | F–Hf | 1.98 | 7.9 | 2.95 | 0.96 | 6.75 |
| 1640 | F–Hf | 1.98 | 7.7 | 2.85 | 0.94 | 6.59 |
| 1850 | F–Hf | 1.98 | 7.4 | 2.85 | 0.92 | 6.47 |
| 1440 | Pr–Pr | 4.38 | 3.3 | 5.35 | 2.04 | 2.04 |
| 1640 | Pr–Pr | 4.38 | 2.5 | 5.55 | 1.99 | 1.99 |
| 1850 | Pr–Pr | 4.42 | 2.8 | 5.35 | 1.88 | 1.88 |
| 1440 | Pr–Tb | 4.28 | 2.5 | 5.20 | 1.60 | 1.60 |
| 1640 | Pr–Tb | 4.38 | 2.6 | 5.05 | 1.71 | 1.71 |
| 1850 | Pr–Tb | 4.28 | 2.7 | 5.25 | 1.92 | 1.92 |
| 1440 | Pr–Hf | 4.33 | 3.4 | 5.10 | 4.19 | 2.10 |
| 1640 | Pr–Hf | 4.23 | 3.0 | 5.20 | 4.12 | 2.06 |
| 1850 | Pr–Hf | 4.28 | 2.8 | 5.10 | 3.58 | 1.79 |
| 1440 | Tb–Tb | 4.28 | 3.3 | 5.05 | 1.83 | 1.83 |
| 1640 | Tb–Tb | 4.28 | 3.5 | 5.00 | 1.91 | 1.91 |
| 1850 | Tb–Tb | 4.28 | 2.8 | 5.15 | 1.86 | 1.86 |
| 1440 | Tb–Hf | 4.17 | 3.5 | 4.95 | 3.89 | 1.94 |
| 1640 | Tb–Hf | 4.23 | 2.8 | 5.00 | 3.49 | 1.75 |
| 1850 | Tb–Hf | 4.23 | 2.6 | 5.05 | 3.33 | 1.67 |
| 1440 | Hf–Hf | 4.08 | 2.4 | 4.65 | 2.02 | 2.02 |
| 1640 | Hf–Hf | 4.03 | 2.3 | 4.75 | 2.25 | 2.25 |
| 1850 | Hf–Hf | 4.03 | 2.2 | 4.65 | 2.04 | 2.04 |

## Diffusion

The mean squared displacement of F, in Å²:

| Time (ps) | 1440 K | 1640 K | 1850 K |
| --- | --- | --- | --- |
| 0.1 | 0.49 | 0.58 | 0.68 |
| 0.2 | 0.80 | 0.97 | 1.22 |
| 0.3 | 1.03 | 1.30 | 1.70 |
| 0.4 | 1.25 | 1.62 | 2.16 |
| 0.7 | 1.79 | 2.46 | 3.48 |
| 1.2 | 2.57 | 3.70 | 5.52 |
| 1.9 | 3.59 | 5.36 | 8.27 |
| 3.1 | 5.24 | 8.04 | 12.79 |
| 5.0 | 7.71 | 12.05 | 19.84 |
| 7.5 | 10.73 | 16.78 | 29.07 |
| 10.0 | 13.79 | 21.41 | 38.57 |
| 12.5 | 16.76 | 26.15 | 48.20 |
| 15.0 | 19.55 | 30.80 | 57.35 |
| 17.5 | 22.25 | 35.42 | 66.14 |
| 20.0 | 24.72 | 40.09 | 74.18 |

The mean squared displacement of Pr, in Å²:

| Time (ps) | 1440 K | 1640 K | 1850 K |
| --- | --- | --- | --- |
| 0.1 | 0.16 | 0.18 | 0.22 |
| 0.2 | 0.34 | 0.41 | 0.51 |
| 0.3 | 0.48 | 0.59 | 0.79 |
| 0.4 | 0.60 | 0.77 | 1.05 |
| 0.7 | 0.87 | 1.19 | 1.77 |
| 1.2 | 1.21 | 1.83 | 2.89 |
| 1.9 | 1.67 | 2.65 | 4.38 |
| 3.1 | 2.48 | 3.94 | 7.09 |
| 5.0 | 3.63 | 5.82 | 11.53 |
| 7.5 | 5.08 | 8.28 | 17.79 |
| 10.0 | 6.53 | 10.50 | 24.16 |
| 12.5 | 8.09 | 13.18 | 30.38 |
| 15.0 | 9.40 | 15.60 | 37.37 |
| 17.5 | 11.09 | 18.25 | 43.71 |
| 20.0 | 12.77 | 20.90 | 49.59 |

The mean squared displacement of Tb, in Å²:

| Time (ps) | 1440 K | 1640 K | 1850 K |
| --- | --- | --- | --- |
| 0.1 | 0.14 | 0.17 | 0.19 |
| 0.2 | 0.31 | 0.38 | 0.47 |
| 0.3 | 0.44 | 0.57 | 0.72 |
| 0.4 | 0.55 | 0.74 | 0.96 |
| 0.7 | 0.79 | 1.16 | 1.61 |
| 1.2 | 1.12 | 1.75 | 2.61 |
| 1.9 | 1.54 | 2.55 | 3.92 |
| 3.1 | 2.17 | 3.81 | 6.03 |
| 5.0 | 3.11 | 5.63 | 9.53 |
| 7.5 | 4.48 | 7.78 | 14.70 |
| 10.0 | 5.82 | 9.43 | 20.03 |
| 12.5 | 7.11 | 11.24 | 25.49 |
| 15.0 | 8.48 | 13.06 | 30.32 |
| 17.5 | 10.04 | 13.91 | 35.02 |
| 20.0 | 11.08 | 15.14 | 38.58 |

The mean squared displacement of Hf, in Å²:

| Time (ps) | 1440 K | 1640 K | 1850 K |
| --- | --- | --- | --- |
| 0.1 | 0.12 | 0.13 | 0.16 |
| 0.2 | 0.27 | 0.33 | 0.40 |
| 0.3 | 0.41 | 0.51 | 0.66 |
| 0.4 | 0.52 | 0.68 | 0.91 |
| 0.7 | 0.77 | 1.10 | 1.61 |
| 1.2 | 1.10 | 1.67 | 2.70 |
| 1.9 | 1.51 | 2.40 | 4.19 |
| 3.1 | 2.15 | 3.51 | 6.66 |
| 5.0 | 3.12 | 5.20 | 10.73 |
| 7.5 | 4.29 | 6.99 | 16.27 |
| 10.0 | 5.58 | 8.82 | 21.99 |
| 12.5 | 6.89 | 10.69 | 27.88 |
| 15.0 | 8.08 | 12.71 | 33.40 |
| 17.5 | 9.10 | 14.27 | 39.01 |
| 20.0 | 10.42 | 16.36 | 43.63 |

D is a sixth of the slope between a tenth and four tenths of the run, with an error from resampling the atoms. The table has it in 10⁻⁵ cm²/s, which is a tenth of an Å²/ps.

| Element | 1440 K | 1640 K | 1850 K |
| --- | --- | --- | --- |
| F | 1.90 ± 0.07 | 3.11 ± 0.11 | 6.09 ± 0.20 |
| Pr | 1.01 ± 0.11 | 1.67 ± 0.21 | 4.27 ± 0.60 |
| Tb | 0.90 ± 0.09 | 1.06 ± 0.16 | 3.29 ± 0.38 |
| Hf | 0.81 ± 0.07 | 1.24 ± 0.11 | 3.70 ± 0.34 |

## Ionic conductivity

If the ions moved independently with their nominal charges, σ would be Σ N q² D / (V kT), which is 16.02 S/cm when q is in e, D in Å²/ps, V in Å³ and kT in eV. At 1440 K that is 16.02 × (336 × 1² × 0.1901 + 24 × 3² × 0.1008 + 24 × 3² × 0.0897 + 48 × 4² × 0.0811)/(7052 × 0.1241) = 3.06 S/cm. Ions that are bound in a complex move together and carry less. So the second value uses the growth of the squared total dipole, Σ q r, between 1 and 3 ps, in the place of 6 t Σ N q² D. Its error is from five blocks.

| T (K) | Independent (S/cm) | Dipole's growth over 6 t V (e²/Å ps) | Together (S/cm) |
| --- | --- | --- | --- |
| 1440 | 3.06 ± 0.13 | 7.99e-3 ± 8.95e-4 | 1.03 ± 0.12 |
| 1640 | 4.05 ± 0.17 | 1.85e-2 ± 4.73e-3 | 2.10 ± 0.54 |
| 1850 | 8.61 ± 0.41 | 3.28e-2 ± 6.23e-3 | 3.30 ± 0.63 |

## Viscosity

The viscosity is V/kT times the integral of a shear stress's correlation with itself. Five independent shear stresses were followed, each in two halves of the run, and the error is the standard error of those ten. The table has the integral in mPa s against its upper limit.

| Limit (ps) | 1440 K | 1640 K | 1850 K |
| --- | --- | --- | --- |
| 0.2 | 2.87 ± 0.19 | 2.02 ± 0.06 | 1.67 ± 0.09 |
| 0.4 | 3.84 ± 0.32 | 2.50 ± 0.11 | 1.85 ± 0.18 |
| 0.6 | 4.57 ± 0.38 | 2.79 ± 0.14 | 1.88 ± 0.23 |
| 0.8 | 4.90 ± 0.47 | 2.98 ± 0.22 | 2.02 ± 0.23 |
| 1.0 | 5.12 ± 0.63 | 3.23 ± 0.29 | 2.11 ± 0.27 |
| 1.2 | 5.48 ± 0.73 | 3.28 ± 0.32 | 2.25 ± 0.27 |
| 1.4 | 5.61 ± 0.86 | 3.34 ± 0.36 | 2.26 ± 0.30 |
| 1.6 | 5.90 ± 0.97 | 3.56 ± 0.39 | 2.21 ± 0.34 |
| 1.8 | 6.16 ± 1.08 | 3.72 ± 0.41 | 2.15 ± 0.39 |
| 2.0 | 6.45 ± 1.18 | 3.77 ± 0.43 | 2.17 ± 0.40 |
| 2.2 | 6.69 ± 1.30 | 3.74 ± 0.45 | 2.15 ± 0.36 |
| 2.4 | 6.70 ± 1.45 | 3.64 ± 0.46 | 2.05 ± 0.35 |
| 2.6 | 6.96 ± 1.55 | 3.67 ± 0.49 | 2.07 ± 0.38 |
| 2.8 | 7.12 ± 1.66 | 3.69 ± 0.48 | 2.30 ± 0.41 |
| 3.0 | 7.26 ± 1.81 | 3.65 ± 0.48 | 2.47 ± 0.38 |
| 3.2 | 7.52 ± 1.90 | 3.56 ± 0.48 | 2.45 ± 0.40 |
| 3.4 | 7.59 ± 2.02 | 3.54 ± 0.51 | 2.50 ± 0.40 |
| 3.6 | 7.68 ± 2.11 | 3.56 ± 0.56 | 2.47 ± 0.39 |
| 3.8 | 7.71 ± 2.17 | 3.47 ± 0.62 | 2.53 ± 0.38 |
| 4.0 | 7.69 ± 2.23 | 3.31 ± 0.60 | 2.49 ± 0.38 |

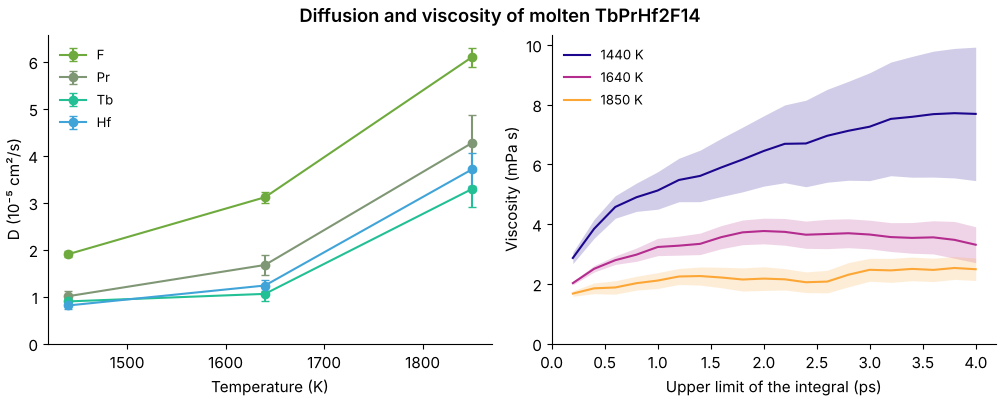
Each element's diffusion coefficient in molten TbPrHf2F14 against temperature (left), and the Green–Kubo integral of its shear stress with its standard error (right). Its noise grows with the limit, so a viscosity is read from the first stretch that rises by under 15%, if there is one, and leaves out any later drift.

Noise grows with the limit, so the value taken is the mean over the first stretch, from 0.6, 1, 1.4 or 2 ps to twice that, in which the integral rises by under 15%. Half that stretch's change is added to its error in quadrature. Failing such a stretch the last is used, and gives only a lower limit if the rise is larger than the error. At 1440 K it is 7.21 ± 1.87 mPa s, from 2 to 4 ps. At 1640 K it is 3.64 ± 0.47 mPa s, from 1.4 to 2.8 ps. At 1850 K it is 2.19 ± 0.33 mPa s, from 1 to 2 ps.
